# Vibrations at the zone centre, in DFT: PoPtO3, polymorph S1

The nominal charges in PoPtO3 are Po +2, Pt +4 and O -2.

## The relaxed cell

Frequencies are curvatures of the energy at its minimum, and a low one moves a lot with a small error in the structure. So the cell and the atoms were relaxed again with the settings that give the forces: r²SCAN+rVV10 in our DFT code, with projector-augmented waves up to 500 eV and a mesh of 7×5×3 k-points through Γ. All the runs here are without spin polarisation or spin–orbit coupling. Our DFT code's steps follow, between which the energy can also shift slightly as the basis follows the cell. The aim was forces under 0.004 eV/Å and stresses under 0.01 GPa.

| Step | Energy above the lowest (meV/atom) | Largest force component (eV/Å) | Pressure (GPa) |
| --- | --- | --- | --- |
| 1 | 0.470 | 0.0491 | -0.536 |
| 2 | 0.000 | 0.0123 | 0.335 |
| 3 | 0.175 | 0.0069 | 0.001 |
| 4 | 0.189 | 0.0041 | -0.006 |
| 5 | 0.197 | 0.0016 | 0.002 |
| 6 | 0.391 | 0.0016 | -0.022 |
| 7 | 0.379 | 0.0015 | -0.004 |
| 8 | 0.394 | 0.0015 | -0.005 |
| 9 | 0.393 | 0.0002 | 0.000 |
| 10 | 0.393 | 0.0002 | 0.000 |

The volume went from 14.373 to 14.334 Å³ per atom. The total energy at rest is -6227.3920 eV per atom, which compares only with runs of the same build and settings. The space group is Pnma and the point group mmm. The gap on this mesh is 1.35 eV. The primitive cell that it returned, averaged over that symmetry, has these vectors, as rows in Å. They fix the Cartesian axes x, y and z of every tensor below:

```
 0.0000   0.0000  -4.5846
 0.0000  -6.3229   0.0000
-9.8898   0.0000   0.0000
```

The conventional cell, to whose axes a, b and c the modes' labels refer, is:

```
9.8898  0.0000  0.0000
0.0000  6.3229  0.0000
0.0000  0.0000  4.5846
```

| Atom | Fractional coordinates in the primitive cell |
| --- | --- |
| O1 | 0.65285 0.25000 0.60179 |
| O2 | 0.84715 0.25000 0.10179 |
| O3 | 0.34715 0.75000 0.39821 |
| O4 | 0.15285 0.75000 0.89821 |
| O5 | 0.23772 0.51002 0.66164 |
| O6 | 0.26228 0.98998 0.16164 |
| O7 | 0.76228 0.01002 0.33836 |
| O8 | 0.73772 0.48998 0.83836 |
| O9 | 0.76228 0.48998 0.33836 |
| O10 | 0.73772 0.01002 0.83836 |
| O11 | 0.23772 0.98998 0.66164 |
| O12 | 0.26228 0.51002 0.16164 |
| Pt1 | 0.00000 0.50000 0.00000 |
| Pt2 | 0.50000 0.00000 0.50000 |
| Pt3 | 0.00000 0.00000 0.00000 |
| Pt4 | 0.50000 0.50000 0.50000 |
| Po1 | 0.07958 0.25000 0.29458 |
| Po2 | 0.92042 0.75000 0.70542 |
| Po3 | 0.42042 0.25000 0.79458 |
| Po4 | 0.57958 0.75000 0.20542 |

## Displaced cells and force constants

Each atom that symmetry doesn't relate to an earlier one was moved by 0.015 Å, in as many directions as its site's symmetry needs, and in both senses unless symmetry turns one into the other. That takes 17 cells, where there would be 120 without symmetry. Our DFT code returned these energies in eV (at zero smearing) and forces along x, y and z in eV/Å, with the shifts in Å:

```
at rest; energy -124547.840747
O1 0.00002 0.00000 0.00007
O2 0.00002 0.00000 -0.00007
O3 -0.00002 0.00000 -0.00007
O4 -0.00002 0.00000 0.00007
O5 0.00009 0.00012 -0.00018
O6 0.00009 -0.00012 0.00018
O7 -0.00009 0.00012 0.00018
O8 -0.00009 -0.00012 -0.00018
O9 -0.00009 -0.00012 0.00018
O10 -0.00009 0.00012 -0.00018
O11 0.00009 -0.00012 -0.00018
O12 0.00009 0.00012 0.00018
Pt1 0.00000 0.00000 0.00000
Pt2 0.00000 0.00000 0.00000
Pt3 0.00000 0.00000 0.00000
Pt4 0.00000 0.00000 0.00000
Po1 0.00017 0.00000 -0.00024
Po2 -0.00017 0.00000 0.00024
Po3 0.00017 0.00000 0.00024
Po4 -0.00017 0.00000 -0.00024

O1 moved by 0.00000 -0.01214 -0.00881; energy -124547.838761
O1 0.00755 0.24972 0.10344
O2 0.00022 -0.00013 0.00043
O3 -0.00490 -0.01935 0.01912
O4 -0.00044 -0.00035 0.00016
O5 0.00381 0.00061 -0.00513
O6 0.00165 0.00050 0.00020
O7 -0.00014 0.00476 0.00467
O8 -0.01609 -0.00626 -0.00311
O9 0.00057 -0.00102 -0.00014
O10 0.00551 -0.00029 0.00130
O11 -0.00329 -0.02033 -0.01587
O12 -0.00226 0.00041 -0.00079
Pt1 0.00469 -0.00140 -0.00031
Pt2 -0.03302 -0.12221 -0.08959
Pt3 -0.00155 -0.00077 -0.00111
Pt4 0.02007 -0.06911 0.00721
Po1 -0.00424 -0.00001 -0.00094
Po2 -0.00188 0.00333 0.00290
Po3 0.02376 -0.01508 -0.02033
Po4 0.00000 -0.00303 -0.00211

O1 moved by 0.00000 0.01214 0.00881; energy -124547.838705
O1 -0.01423 -0.25913 -0.10993
O2 -0.00018 0.00012 -0.00056
O3 0.00575 0.01960 -0.01901
O4 0.00042 0.00036 -0.00002
O5 -0.00364 -0.00023 0.00448
O6 -0.00145 -0.00073 0.00015
O7 -0.00011 -0.00469 -0.00441
O8 0.01558 0.00596 0.00262
O9 -0.00069 0.00078 0.00046
O10 -0.00582 0.00053 -0.00178
O11 0.00335 0.02123 0.01670
O12 0.00245 -0.00019 0.00113
Pt1 -0.00461 0.00142 0.00032
Pt2 0.03856 0.13181 0.09438
Pt3 0.00166 0.00074 0.00104
Pt4 -0.01878 0.06767 -0.00627
Po1 0.00455 -0.00006 0.00044
Po2 0.00155 -0.00338 -0.00257
Po3 -0.02403 0.01505 0.02110
Po4 -0.00035 0.00313 0.00172

O1 moved by -0.01500 0.00000 0.00000; energy -124547.839054
O1 0.22610 0.00000 0.01514
O2 -0.00102 0.00000 -0.00041
O3 -0.00842 0.00000 -0.00904
O4 0.00007 0.00000 0.00082
O5 0.00007 -0.01239 0.01101
O6 -0.00460 -0.00044 -0.00233
O7 -0.00107 0.00104 -0.00102
O8 -0.01051 -0.00342 -0.00297
O9 -0.00107 -0.00104 -0.00102
O10 -0.01051 0.00342 -0.00297
O11 0.00007 0.01239 0.01101
O12 -0.00460 0.00044 -0.00233
Pt1 -0.00242 -0.00688 0.00910
Pt2 -0.07938 -0.04398 -0.02137
Pt3 -0.00242 0.00688 0.00910
Pt4 -0.07938 0.04398 -0.02137
Po1 0.00562 0.00000 -0.00253
Po2 -0.00637 0.00000 -0.00069
Po3 -0.04103 0.00000 0.02026
Po4 0.02087 0.00000 -0.00839

O1 moved by 0.01500 0.00000 0.00000; energy -124547.839065
O1 -0.22400 0.00000 -0.02165
O2 0.00096 0.00000 0.00025
O3 0.00748 0.00000 0.00909
O4 -0.00008 0.00000 -0.00066
O5 0.00033 0.01265 -0.01140
O6 0.00465 0.00019 0.00267
O7 0.00092 -0.00063 0.00149
O8 0.00976 0.00275 0.00236
O9 0.00092 0.00063 0.00149
O10 0.00976 -0.00275 0.00236
O11 0.00033 -0.01265 -0.01140
O12 0.00465 -0.00019 0.00267
Pt1 0.00242 0.00665 -0.00883
Pt2 0.08197 0.04643 0.02306
Pt3 0.00242 -0.00665 -0.00883
Pt4 0.08197 -0.04643 0.02306
Po1 -0.00507 0.00000 0.00205
Po2 0.00564 0.00000 0.00134
Po3 0.03569 0.00000 -0.01680
Po4 -0.02072 0.00000 0.00768

O5 moved by 0.00000 0.00000 -0.01500; energy -124547.839363
O1 0.01154 0.00748 -0.01816
O2 0.00253 0.00062 -0.00085
O3 -0.00130 -0.00301 0.00359
O4 0.00267 0.00272 -0.00109
O5 -0.11087 -0.08420 0.18479
O6 0.00210 -0.00158 0.00317
O7 -0.00159 0.00046 0.00200
O8 -0.00368 0.00030 -0.01738
O9 0.02478 -0.00218 -0.00571
O10 0.01923 0.02579 -0.01214
O11 -0.00068 0.00090 0.00531
O12 0.00076 0.00091 0.00108
Pt1 -0.00002 0.00106 -0.00181
Pt2 -0.00314 0.00369 -0.00798
Pt3 -0.00541 0.00189 -0.00058
Pt4 0.06289 0.03349 -0.09033
Po1 -0.00011 -0.00947 0.00471
Po2 -0.00021 0.02362 -0.04579
Po3 0.00357 -0.00933 0.00166
Po4 -0.00305 0.00685 -0.00448

O5 moved by 0.00000 0.00000 0.01500; energy -124547.839361
O1 -0.01087 -0.00669 0.01774
O2 -0.00246 -0.00060 0.00074
O3 0.00120 0.00297 -0.00363
O4 -0.00266 -0.00272 0.00118
O5 0.10721 0.08553 -0.18450
O6 -0.00192 0.00134 -0.00279
O7 0.00140 -0.00022 -0.00160
O8 0.00281 -0.00044 0.01714
O9 -0.02461 0.00176 0.00605
O10 -0.01981 -0.02615 0.01220
O11 0.00089 -0.00109 -0.00573
O12 -0.00064 -0.00069 -0.00076
Pt1 0.00012 -0.00107 0.00189
Pt2 0.00309 -0.00367 0.00789
Pt3 0.00536 -0.00198 0.00053
Pt4 -0.05813 -0.03217 0.08777
Po1 0.00043 0.00945 -0.00524
Po2 -0.00085 -0.02671 0.04892
Po3 -0.00336 0.00994 -0.00178
Po4 0.00277 -0.00679 0.00398

O5 moved by 0.00000 -0.01500 0.00000; energy -124547.839723
O1 -0.01231 -0.01233 0.01766
O2 0.00031 0.00056 0.00020
O3 -0.00079 0.00236 -0.00488
O4 -0.00318 -0.00403 0.00494
O5 -0.00441 0.13655 -0.08621
O6 0.00096 0.00231 -0.00128
O7 0.00106 0.00087 -0.00018
O8 -0.00136 0.00850 -0.00051
O9 -0.00423 0.01488 -0.00169
O10 -0.01972 -0.04159 0.02575
O11 -0.00166 -0.01873 -0.00122
O12 -0.00025 -0.00136 -0.00063
Pt1 0.00072 -0.00030 -0.00081
Pt2 0.00377 0.00098 0.00609
Pt3 0.00117 -0.00368 -0.00256
Pt4 0.02587 -0.05523 0.01508
Po1 -0.00046 0.00022 -0.00086
Po2 0.00814 -0.03333 0.03843
Po3 0.00834 0.00453 -0.00909
Po4 -0.00196 -0.00117 0.00175

O5 moved by 0.00000 0.01500 0.00000; energy -124547.839730
O1 0.01272 0.01281 -0.01844
O2 -0.00032 -0.00057 -0.00032
O3 0.00088 -0.00236 0.00472
O4 0.00299 0.00403 -0.00476
O5 0.00768 -0.13559 0.08353
O6 -0.00081 -0.00256 0.00164
O7 -0.00121 -0.00067 0.00050
O8 0.00119 -0.00871 0.00023
O9 0.00378 -0.01521 0.00225
O10 0.01943 0.04183 -0.02620
O11 0.00174 0.01800 0.00078
O12 0.00039 0.00160 0.00098
Pt1 -0.00071 0.00024 0.00089
Pt2 -0.00399 -0.00107 -0.00603
Pt3 -0.00113 0.00366 0.00257
Pt4 -0.02655 0.05560 -0.01465
Po1 0.00083 0.00000 0.00029
Po2 -0.00915 0.03068 -0.03455
Po3 -0.00950 -0.00276 0.00875
Po4 0.00172 0.00106 -0.00217

O5 moved by -0.01500 0.00000 0.00000; energy -124547.839199
O1 -0.00010 0.00423 0.00043
O2 -0.00464 -0.00243 0.00062
O3 -0.00104 0.00039 0.00045
O4 -0.01043 -0.01347 0.00877
O5 0.20537 -0.00657 -0.10515
O6 -0.00419 -0.00101 -0.00182
O7 0.00003 -0.00101 -0.00130
O8 -0.01149 -0.00133 0.00310
O9 -0.02435 -0.00405 0.02458
O10 0.00014 0.01997 -0.01990
O11 0.00570 0.00160 -0.00095
O12 -0.00474 -0.00020 -0.00053
Pt1 0.00713 -0.00227 0.00293
Pt2 0.00071 -0.00196 0.00350
Pt3 0.00608 0.01052 0.00308
Pt4 -0.11419 -0.00374 0.07436
Po1 0.00634 0.01311 -0.00725
Po2 -0.03238 -0.00729 0.01319
Po3 -0.03358 0.00357 -0.00189
Po4 0.00964 -0.00805 0.00377

O5 moved by 0.01500 0.00000 0.00000; energy -124547.839171
O1 0.00016 -0.00447 -0.00024
O2 0.00461 0.00239 -0.00074
O3 0.00095 -0.00042 -0.00060
O4 0.00983 0.01308 -0.00856
O5 -0.21131 0.00555 0.11299
O6 0.00435 0.00076 0.00220
O7 -0.00025 0.00126 0.00169
O8 0.01113 0.00122 -0.00340
O9 0.02468 0.00397 -0.02481
O10 0.00001 -0.01918 0.01913
O11 -0.00544 -0.00180 0.00062
O12 0.00486 0.00045 0.00087
Pt1 -0.00717 0.00219 -0.00289
Pt2 -0.00078 0.00201 -0.00355
Pt3 -0.00605 -0.01040 -0.00316
Pt4 0.12150 0.00378 -0.08135
Po1 -0.00576 -0.01320 0.00688
Po2 0.03196 0.00699 -0.01278
Po3 0.03255 -0.00229 0.00201
Po4 -0.00983 0.00812 -0.00431

Pt1 moved by 0.00000 0.00000 -0.01500; energy -124547.838315
O1 0.00903 0.00049 -0.00113
O2 0.02177 -0.05988 -0.07258
O3 0.00890 0.00045 -0.00124
O4 0.02264 -0.06201 -0.07256
O5 0.00306 -0.00078 -0.00197
O6 -0.00341 0.00589 -0.00770
O7 0.00298 0.00266 -0.00039
O8 -0.07519 -0.01460 -0.08790
O9 0.00276 -0.00093 -0.00172
O10 -0.00363 0.00622 -0.00817
O11 0.00326 0.00248 -0.00072
O12 -0.08042 -0.01513 -0.09018
Pt1 0.13409 0.12803 0.32420
Pt2 -0.00421 -0.00234 0.00236
Pt3 -0.00377 0.00884 0.01281
Pt4 -0.00576 0.00254 0.00021
Po1 -0.00550 0.01803 0.01610
Po2 -0.00565 0.01799 0.01650
Po3 -0.01023 -0.01896 -0.01261
Po4 -0.01069 -0.01900 -0.01328

Pt1 moved by 0.00000 -0.01500 0.00000; energy -124547.837568
O1 -0.00671 -0.00133 -0.00051
O2 0.04210 -0.11654 -0.04766
O3 -0.00681 -0.00135 -0.00061
O4 0.04840 -0.12482 -0.05211
O5 -0.00210 -0.00017 0.00094
O6 0.00205 0.00091 0.00381
O7 -0.01056 -0.00355 -0.00178
O8 -0.00412 -0.05554 -0.03309
O9 -0.00235 -0.00036 0.00119
O10 0.00192 0.00115 0.00355
O11 -0.01036 -0.00379 -0.00209
O12 -0.00340 -0.05528 -0.03254
Pt1 -0.13385 0.42387 0.12812
Pt2 0.00297 0.00371 -0.00234
Pt3 -0.00006 -0.07651 -0.00885
Pt4 0.00026 -0.00525 -0.00254
Po1 0.04676 -0.00178 0.02083
Po2 0.04715 -0.00206 0.02122
Po3 -0.00536 0.00941 0.00253
Po4 -0.00593 0.00929 0.00193

Pt1 moved by -0.01500 0.00000 0.00000; energy -124547.837107
O1 -0.00236 0.00387 0.00267
O2 -0.08176 0.03585 0.01442
O3 -0.00248 0.00386 0.00253
O4 -0.07958 0.03230 0.01335
O5 0.00726 0.00082 -0.00025
O6 0.00087 -0.00409 0.00339
O7 0.00597 -0.00100 -0.00518
O8 -0.11381 0.02583 -0.05716
O9 0.00703 0.00061 0.00011
O10 0.00061 -0.00367 0.00284
O11 0.00617 -0.00130 -0.00560
O12 -0.12191 0.02660 -0.06395
Pt1 0.48539 -0.13377 0.13419
Pt2 -0.00389 -0.00298 0.00421
Pt3 0.02073 0.00006 -0.00377
Pt4 -0.00789 0.00027 0.00576
Po1 -0.05740 0.03538 -0.00127
Po2 -0.05622 0.03452 -0.00052
Po3 -0.00298 -0.02649 -0.02244
Po4 -0.00375 -0.02667 -0.02333

Po1 moved by 0.00000 -0.01214 -0.00881; energy -124547.839174
O1 -0.00130 0.00002 -0.00065
O2 -0.01067 -0.01500 -0.02061
O3 -0.00067 0.00330 0.00284
O4 0.00474 -0.00307 -0.00186
O5 0.00659 -0.00012 -0.00492
O6 -0.00102 -0.00217 -0.00674
O7 0.01239 -0.04390 -0.04461
O8 -0.00903 -0.00215 -0.00819
O9 0.00180 -0.00452 -0.00735
O10 0.00411 0.00036 0.00287
O11 -0.01465 0.00027 0.01036
O12 0.00453 0.00694 0.00828
Pt1 0.02788 0.01077 0.02418
Pt2 0.03476 0.00910 -0.02282
Pt3 -0.02880 -0.01397 -0.00503
Pt4 -0.00806 0.00621 0.00770
Po1 0.00321 0.17841 0.10954
Po2 -0.00241 -0.01987 -0.00409
Po3 0.00113 0.01517 0.00175
Po4 -0.02452 -0.12574 -0.04064

Po1 moved by 0.00000 0.01214 0.00881; energy -124547.839133
O1 0.00138 -0.00004 0.00074
O2 0.01102 0.01512 0.02081
O3 0.00052 -0.00341 -0.00263
O4 -0.00470 0.00309 0.00195
O5 -0.00642 0.00037 0.00455
O6 0.00143 0.00239 0.00684
O7 -0.01450 0.05086 0.05186
O8 0.00881 0.00196 0.00782
O9 -0.00188 0.00447 0.00753
O10 -0.00424 -0.00014 -0.00321
O11 0.01494 -0.00058 -0.01079
O12 -0.00253 -0.00941 -0.00933
Pt1 -0.02766 -0.01081 -0.02413
Pt2 -0.03514 -0.00866 0.02312
Pt3 0.02883 0.01383 0.00501
Pt4 0.00812 -0.00632 -0.00784
Po1 -0.00384 -0.18336 -0.11567
Po2 0.00196 0.01986 0.00461
Po3 -0.00096 -0.01515 -0.00125
Po4 0.02485 0.12591 0.03999

Po1 moved by -0.01500 0.00000 0.00000; energy -124547.838982
O1 0.00537 0.00000 -0.00750
O2 -0.03540 0.00000 -0.03894
O3 -0.00613 0.00000 -0.00291
O4 0.02062 0.00000 -0.00028
O5 0.00602 -0.00052 -0.00040
O6 -0.03239 -0.00817 -0.00373
O7 -0.03229 -0.00842 0.00064
O8 0.00961 -0.00196 0.00271
O9 -0.03229 0.00842 0.00064
O10 0.00961 0.00196 0.00271
O11 0.00602 0.00052 -0.00040
O12 -0.03239 0.00817 -0.00373
Pt1 -0.05639 0.04668 -0.00550
Pt2 -0.00320 0.00593 0.01040
Pt3 -0.05639 -0.04668 -0.00550
Pt4 -0.00320 -0.00593 0.01040
Po1 0.23365 0.00000 0.00473
Po2 -0.02861 0.00000 -0.00342
Po3 -0.02765 0.00000 -0.00149
Po4 0.05544 0.00000 0.04158

Po1 moved by 0.01500 0.00000 0.00000; energy -124547.838942
O1 -0.00533 0.00000 0.00747
O2 0.04134 0.00000 0.04257
O3 0.00587 0.00000 0.00296
O4 -0.02097 0.00000 0.00033
O5 -0.00607 0.00078 0.00014
O6 0.03375 0.00966 0.00319
O7 0.03205 0.00887 0.00003
O8 -0.00987 0.00171 -0.00311
O9 0.03205 -0.00887 0.00003
O10 -0.00987 -0.00171 -0.00311
O11 -0.00607 -0.00078 0.00014
O12 0.03375 -0.00966 0.00319
Pt1 0.05722 -0.04723 0.00566
Pt2 0.00353 -0.00537 -0.01053
Pt3 0.05722 0.04723 0.00566
Pt4 0.00353 0.00537 -0.01053
Po1 -0.24240 0.00000 -0.00759
Po2 0.02860 0.00000 0.00398
Po3 0.02805 0.00000 0.00207
Po4 -0.05638 0.00000 -0.04256
```

The force constants are Φ(iα, jβ) = −ΔF(jβ)/Δu(iα), with the forces at rest taken off. In the first cell the force on O1 changes by -0.26284 eV/Å along its shift, so its spring that way is 0.26284/0.015 = 17.523 eV/Å² from this one sense. The two senses are averaged, and symmetry supplies the other atoms.

An exact Φ is symmetric, and each row sums to zero over the atoms, since moving the whole crystal costs nothing. The raw one is asymmetric by 0.0012 eV/Å² in root mean square and 0.01 at most, and its sums miss zero by up to 0.0018. Both faults were taken out. That repair, weighted by the masses and applied to a mode's eigenvector, measures the mode's noise, which is taken as no less than the root-mean-square asymmetry divided by the mode's mean mass, weighted by the squared displacements. For the lowest mode its size is 4.06e-05 eV/Å²/amu, which is worth 521.47 × √4.06e-05 = 3.3 cm⁻¹. A mode whose frequency is under its own noise can't be told from zero.

Each site's own block of Φ gives the springs that hold it when all other atoms stand still, and the frequencies at which it would rattle alone:

| Site | Atoms | Principal springs (eV/Å²) | Lone frequencies (cm⁻¹) |
| --- | --- | --- | --- |
| O1 | 4 | 11.66 15.46 20.95 | 445 513 597 |
| O5 | 8 | 2.43 11.35 21.50 | 203 439 604 |
| Pt1 | 4 | 9.09 33.40 39.74 | 113 216 235 |
| Po1 | 4 | 12.74 14.90 15.92 | 129 139 144 |

## The modes

Where an element has no stable isotope, one isotope's mass is used: Po-209. Dividing Φ by the square roots of the two masses gives the dynamical matrix, whose eigenvalues are the squared frequencies. Three are the crystal's rigid translations, which leaves 57 optical modes. The matrix was first split by the point group's representations, so that each mode has a label however close two frequencies lie. By symmetry the optical modes are 7Ag + 5B1g + 7B2g + 5B3g, allowed in Raman spectra alone; 9B1u + 7B2u + 9B3u, allowed in infrared spectra alone; 8Au, allowed in neither.

For the highest mode the eigenvalue is 1.6022 eV/Å²/amu, and 521.47 × √1.6022 = 660.1 cm⁻¹. These are transverse frequencies, without the field of a long polar wave. The number of atoms that take part is the inverse of the sum of the squares of their shares of the kinetic energy.

| Mode | cm⁻¹ | THz | Symmetry | Allowed in | Atoms taking part | Kinetic energy and motion |
| --- | --- | --- | --- | --- | --- | --- |
| 1 | 63.5 | 1.90 | B3g | Raman | 4.4 | Po 95% |
| 2 | 63.7 | 1.91 | Ag | Raman | 4.8 | Po 92% |
| 3 | 70.7 | 2.12 | B2u | infrared | 8.0 | Pt 58%, Po 41% |
| 4 | 71.7 | 2.15 | Au | silent | 4.8 | Pt 91% |
| 5 | 74.8 | 2.24 | B3u | infrared | 5.5 | Pt 85% |
| 6 | 80.6 | 2.42 | B1u | infrared | 8.1 | Po 61%, Pt 34% |
| 7 | 97.4 | 2.92 | B1u | infrared | 8.3 | Po 52%, Pt 46% |
| 8 | 105.9 | 3.17 | Au | silent | 6.9 | Pt 75% |
| 9 | 115.6 | 3.47 | Ag | Raman | 4.4 | Po 95% |
| 10 | 116.8 | 3.50 | B1g | Raman | 8.0 | O 100% |
| 11 | 118.1 | 3.54 | B2u | infrared | 5.3 | Pt 86% |
| 12 | 122.4 | 3.67 | B3u | infrared | 6.0 | Po 79%, Pt 20% |
| 13 | 126.5 | 3.79 | B2g | Raman | 4.5 | Po 94% |
| 14 | 132.4 | 3.97 | Au | silent | 7.7 | Pt 66%, Po 27% |
| 15 | 150.7 | 4.52 | B2g | Raman | 4.8 | Po 91% |
| 16 | 156.4 | 4.69 | B2u | infrared | 5.6 | Pt 84% |
| 17 | 164.0 | 4.92 | B1u | infrared | 5.8 | Pt 82% |
| 18 | 171.0 | 5.13 | B3g | Raman | 8.5 | O 97% |
| 19 | 175.7 | 5.27 | Au | silent | 14.2 | O 42%, Po 40%, Pt 17% |
| 20 | 175.8 | 5.27 | Ag | Raman | 9.0 | O 95% |
| 21 | 181.5 | 5.44 | B3u | infrared | 7.9 | Pt 63%, Po 33% |
| 22 | 182.2 | 5.46 | B1u | infrared | 9.7 | Pt 59%, Po 23%, O 18% |
| 23 | 183.4 | 5.50 | B1g | Raman | 4.1 | Po 99% |
| 24 | 207.8 | 6.23 | B3u | infrared | 8.9 | Pt 60%, Po 28% |
| 25 | 215.9 | 6.47 | Au | silent | 15.6 | O 51%, Pt 31%, Po 18% |
| 26 | 217.4 | 6.52 | B2u | infrared | 8.5 | O 97% |
| 27 | 225.2 | 6.75 | B2g | Raman | 10.1 | O 90% |
| 28 | 237.0 | 7.10 | B1u | infrared | 9.6 | O 90% |
| 29 | 258.7 | 7.76 | B3u | infrared | 9.8 | O 91% |
| 30 | 296.0 | 8.87 | Ag | Raman | 13.5 | O 93% |
| 31 | 299.5 | 8.98 | B3g | Raman | 8.4 | O 98% |
| 32 | 382.0 | 11.45 | B2u | infrared | 10.2 | O 87% |
| 33 | 384.7 | 11.53 | B2g | Raman | 5.3 | O 99% |
| 34 | 392.6 | 11.77 | B1u | infrared | 12.5 | O 93% |
| 35 | 429.1 | 12.86 | Ag | Raman | 7.7 | O 99% |
| 36 | 472.7 | 14.17 | B1g | Raman | 8.6 | O 100% |
| 37 | 476.4 | 14.28 | B3u | infrared | 6.8 | O 99% |
| 38 | 495.8 | 14.86 | Au | silent | 10.9 | O 90%; stretches Pt–O |
| 39 | 505.7 | 15.16 | B3u | infrared | 14.8 | O 86%; stretches Pt–O |
| 40 | 506.8 | 15.19 | B1u | infrared | 5.7 | O 94% |
| 41 | 520.7 | 15.61 | B2g | Raman | 5.0 | O 100%; stretches Pt–O |
| 42 | 523.9 | 15.71 | Ag | Raman | 4.1 | O 100%; stretches Pt–O |
| 43 | 528.9 | 15.86 | B1u | infrared | 6.3 | O 89%; stretches Pt–O |
| 44 | 532.6 | 15.97 | B3u | infrared | 7.9 | O 93%; stretches Pt–O |
| 45 | 538.9 | 16.16 | B2g | Raman | 11.4 | O 98% |
| 46 | 572.0 | 17.15 | Au | silent | 10.2 | O 98%; stretches Pt–O |
| 47 | 579.5 | 17.37 | B2u | infrared | 13.9 | O 90%; stretches Pt–O |
| 48 | 606.7 | 18.19 | Au | silent | 6.7 | O 92%; stretches Pt–O |
| 49 | 609.0 | 18.26 | B2u | infrared | 10.4 | O 95%; stretches Pt–O |
| 50 | 609.0 | 18.26 | B3g | Raman | 6.7 | O 100%; stretches Pt–O |
| 51 | 615.8 | 18.46 | B1u | infrared | 10.4 | O 94%; stretches Pt–O |
| 52 | 623.6 | 18.70 | B1g | Raman | 7.1 | O 100%; stretches Pt–O |
| 53 | 626.9 | 18.79 | B1g | Raman | 11.6 | O 100%; stretches Pt–O |
| 54 | 630.0 | 18.89 | B3u | infrared | 9.9 | O 97% |
| 55 | 644.8 | 19.33 | Ag | Raman | 8.4 | O 100%; stretches Pt–O |
| 56 | 658.0 | 19.73 | B3g | Raman | 11.5 | O 100%; stretches Pt–O |
| 57 | 660.1 | 19.79 | B2g | Raman | 8.7 | O 99%; stretches Pt–O |

The eigenvectors of the lowest and highest modes follow, weighted by mass and of unit length, with one partner of any degenerate set:

| Atom | 64 cm⁻¹ (B3g) | 64 cm⁻¹ (Ag) | 71 cm⁻¹ (B2u) | 658 cm⁻¹ (B3g) | 660 cm⁻¹ (B2g) |
| --- | --- | --- | --- | --- | --- |
| O1 | 0.000 -0.012 0.000 | -0.029 0.000 0.049 | 0.000 0.042 0.000 | 0.000 0.243 0.000 | 0.074 0.000 -0.048 |
| O2 | 0.000 0.012 0.000 | -0.029 0.000 -0.049 | 0.000 0.042 0.000 | 0.000 -0.243 0.000 | -0.074 0.000 -0.048 |
| O3 | 0.000 0.012 0.000 | 0.029 0.000 -0.049 | 0.000 0.042 0.000 | 0.000 -0.243 0.000 | -0.074 0.000 0.048 |
| O4 | 0.000 -0.012 0.000 | 0.029 0.000 0.049 | 0.000 0.042 0.000 | 0.000 0.243 0.000 | 0.074 0.000 0.048 |
| O5 | -0.013 -0.073 -0.018 | 0.044 -0.014 0.083 | 0.017 0.019 0.003 | -0.217 -0.066 0.210 | -0.187 -0.138 0.257 |
| O6 | -0.013 0.073 0.018 | 0.044 0.014 -0.083 | -0.017 0.019 0.003 | -0.217 0.066 -0.210 | 0.187 -0.138 0.257 |
| O7 | -0.013 0.073 -0.018 | -0.044 -0.014 -0.083 | -0.017 0.019 -0.003 | -0.217 0.066 0.210 | 0.187 -0.138 -0.257 |
| O8 | -0.013 -0.073 0.018 | -0.044 0.014 0.083 | 0.017 0.019 -0.003 | -0.217 -0.066 -0.210 | -0.187 -0.138 -0.257 |
| O9 | 0.013 0.073 0.018 | -0.044 0.014 -0.083 | 0.017 0.019 0.003 | 0.217 0.066 -0.210 | 0.187 0.138 -0.257 |
| O10 | 0.013 -0.073 -0.018 | -0.044 -0.014 0.083 | -0.017 0.019 0.003 | 0.217 -0.066 0.210 | -0.187 0.138 -0.257 |
| O11 | 0.013 -0.073 0.018 | 0.044 0.014 0.083 | -0.017 0.019 -0.003 | 0.217 -0.066 -0.210 | -0.187 0.138 0.257 |
| O12 | 0.013 0.073 -0.018 | 0.044 -0.014 -0.083 | 0.017 0.019 -0.003 | 0.217 0.066 0.210 | 0.187 0.138 0.257 |
| Pt1 | 0.000 0.000 0.000 | 0.000 0.000 0.000 | 0.163 0.308 -0.151 | 0.000 0.000 0.000 | 0.000 0.000 0.000 |
| Pt2 | 0.000 0.000 0.000 | 0.000 0.000 0.000 | -0.163 0.308 -0.151 | 0.000 0.000 0.000 | 0.000 0.000 0.000 |
| Pt3 | 0.000 0.000 0.000 | 0.000 0.000 0.000 | -0.163 0.308 0.151 | 0.000 0.000 0.000 | 0.000 0.000 0.000 |
| Pt4 | 0.000 0.000 0.000 | 0.000 0.000 0.000 | 0.163 0.308 0.151 | 0.000 0.000 0.000 | 0.000 0.000 0.000 |
| Po1 | 0.000 0.488 0.000 | 0.088 0.000 -0.470 | 0.000 -0.320 0.000 | 0.000 -0.009 0.000 | -0.017 0.000 0.043 |
| Po2 | 0.000 -0.488 0.000 | -0.088 0.000 0.470 | 0.000 -0.320 0.000 | 0.000 0.009 0.000 | 0.017 0.000 -0.043 |
| Po3 | 0.000 -0.488 0.000 | 0.088 0.000 0.470 | 0.000 -0.320 0.000 | 0.000 0.009 0.000 | 0.017 0.000 0.043 |
| Po4 | 0.000 0.488 0.000 | -0.088 0.000 -0.470 | 0.000 -0.320 0.000 | 0.000 -0.009 0.000 | -0.017 0.000 -0.043 |

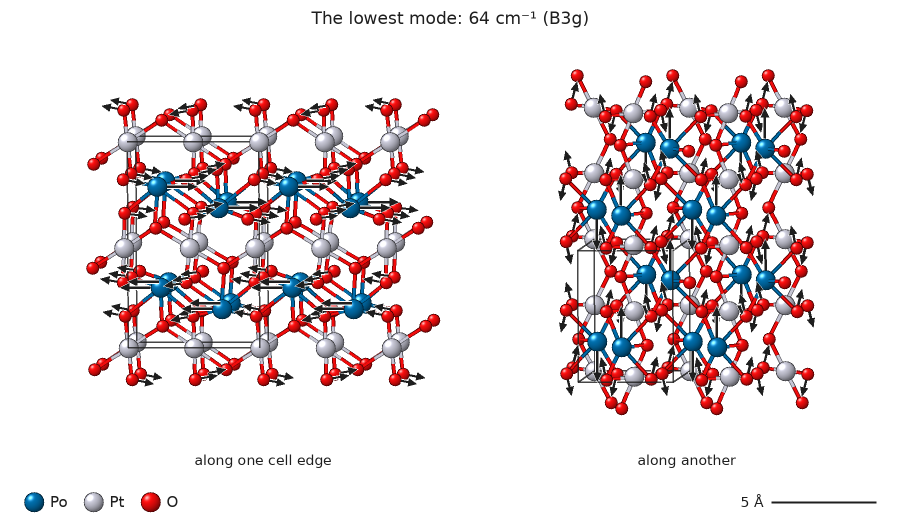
The lowest mode of polymorph S1 of PoPtO3, at 64 cm⁻¹ (B3g). Its kinetic energy and motion: Po 95%. The arrows give the atoms' displacements, much enlarged and seen along two edges of the cell. Those under 15% of the largest are left out.

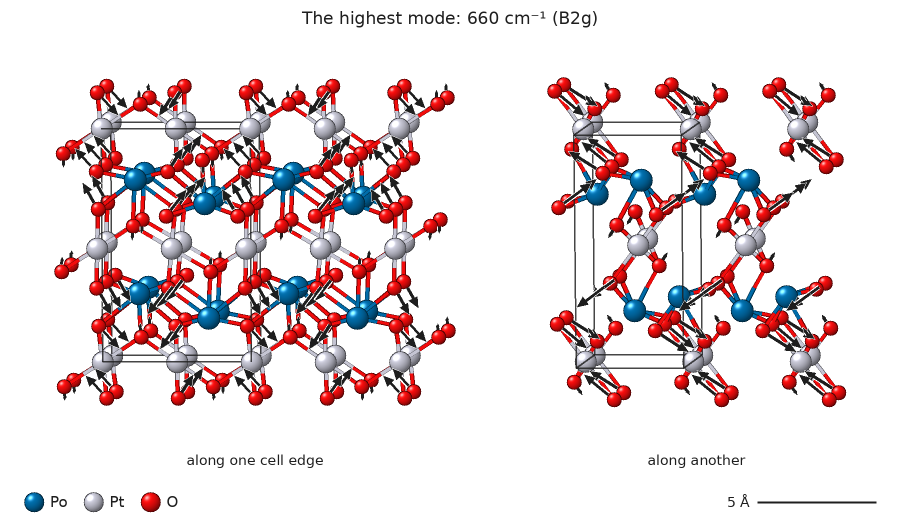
The highest mode of polymorph S1 of PoPtO3, at 660 cm⁻¹ (B2g). Its kinetic energy and motion: O 99%; stretches Pt–O. The arrows give the atoms' displacements, much enlarged and seen along two edges of the cell. Those under 15% of the largest are left out.

## Convergence and error bars

To test the settings, a mode was frozen in, by 0.03 Å for the atom that moves most, in both senses. The table has its normal coordinate Q in Å √amu, and the returned forces projected on it, in eV/(Å √amu). The frequency is 521.47 times the root of (F₋ − F₊)/2Q.

| Mode | k-mesh | Cutoff (eV) | Q | F₊ | F₋ | cm⁻¹ |
| --- | --- | --- | --- | --- | --- | --- |
| 71 cm⁻¹ (B2u) | 7×5×3 | 500 | 1.10265 | -0.020475 | 0.020475 | 71.06 |
| 71 cm⁻¹ (B2u) | 10×7×5 | 500 | 1.10265 | -0.020484 | 0.020484 | 71.08 |
| 71 cm⁻¹ (B2u) | 7×5×3 | 650 | 1.10265 | -0.020463 | 0.020463 | 71.04 |
| 660 cm⁻¹ (B2g) | 7×5×3 | 500 | 0.34630 | -0.555759 | 0.555759 | 660.61 |
| 660 cm⁻¹ (B2g) | 10×7×5 | 500 | 0.34630 | -0.555749 | 0.555749 | 660.61 |
| 660 cm⁻¹ (B2g) | 7×5×3 | 650 | 0.34630 | -0.555645 | 0.555645 | 660.55 |

So the mode at 71 cm⁻¹ (B2u) moves by 0.02 for the finer mesh, 0.02 for the higher cutoff, 0.31 for freezing the mode in place of single atoms and 0.10 for the noise in the force constants, which add in quadrature to ±0.4 cm⁻¹.

So the mode at 660 cm⁻¹ (B2g) moves by 0.01 for the finer mesh, 0.07 for the higher cutoff, 0.54 for freezing the mode in place of single atoms and 0.02 for the noise in the force constants, which add in quadrature to ±0.6 cm⁻¹.

The error bars are numerical, and rounded up. They leave out the functional's own error, which is usually the larger, and all effects of temperature.

## Against the learned potential

The search for structures calculated the same modes in its learned interatomic potential, PET-MAD (pet-mad-s v1.6.0), an open potential that learned r²SCAN, and returned the frequencies in the last column.

| Place | DFT (cm⁻¹) | Potential (cm⁻¹) |
| --- | --- | --- |
| 1 | 64 | 56 |
| 2 | 64 | 60 |
| 3 | 71 | 63 |
| 4 | 72 | 63 |
| 5 | 75 | 72 |
| 6 | 81 | 75 |
| 7 | 97 | 89 |
| 8 | 106 | 102 |
| 9 | 116 | 104 |
| 10 | 117 | 114 |
| 11 | 118 | 120 |
| 12 | 122 | 121 |
| 13 | 127 | 122 |
| 14 | 132 | 124 |
| 15 | 151 | 144 |
| 16 | 156 | 150 |
| 17 | 164 | 159 |
| 18 | 171 | 159 |
| 19 | 176 | 164 |
| 20 | 176 | 165 |
| 21 | 181 | 174 |
| 22 | 182 | 177 |
| 23 | 183 | 180 |
| 24 | 208 | 202 |
| 25 | 216 | 209 |
| 26 | 217 | 212 |
| 27 | 225 | 213 |
| 28 | 237 | 229 |
| 29 | 259 | 247 |
| 30 | 296 | 288 |
| 31 | 299 | 312 |
| 32 | 382 | 382 |
| 33 | 385 | 388 |
| 34 | 393 | 390 |
| 35 | 429 | 425 |
| 36 | 473 | 452 |
| 37 | 476 | 477 |
| 38 | 496 | 487 |
| 39 | 506 | 487 |
| 40 | 507 | 488 |
| 41 | 521 | 511 |
| 42 | 524 | 512 |
| 43 | 529 | 513 |
| 44 | 533 | 516 |
| 45 | 539 | 519 |
| 46 | 572 | 536 |
| 47 | 579 | 541 |
| 48 | 607 | 557 |
| 49 | 609 | 562 |
| 50 | 609 | 573 |
| 51 | 616 | 578 |
| 52 | 624 | 580 |
| 53 | 627 | 583 |
| 54 | 630 | 602 |
| 55 | 645 | 614 |
| 56 | 658 | 616 |
| 57 | 660 | 625 |

Paired in order of frequency, the learned potential's 57 optical modes differ from DFT's by 20 cm⁻¹ in root mean square, and by 50 at most. Above 100 cm⁻¹ the potential is 3.6% lower at the median. Its lowest is 56 cm⁻¹ and its highest 625. Each method is on its own relaxed cell.

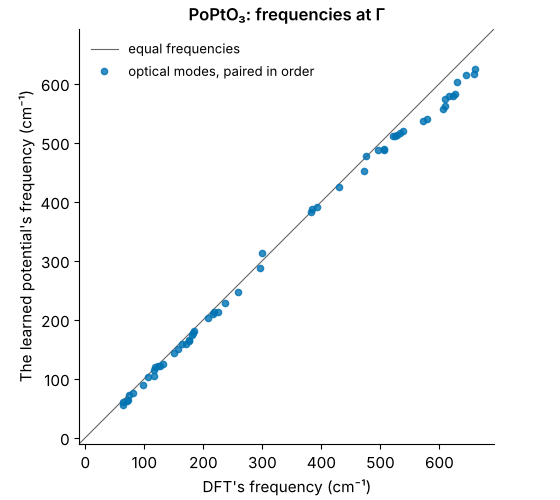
The optical frequencies at Γ of polymorph S1 of PoPtO3, in the learned potential against DFT, paired in order of frequency and not by symmetry. An imaginary frequency is drawn as negative.

```
Our DFT code, r²SCAN+rVV10, a relaxation of the cell and the atoms: 20 atoms (Pnma at rest), 7×5×3 k-points, 500 eV, 12 s on one NVIDIA GB200 GPU
Our DFT code, r²SCAN+rVV10, the forces and stress at rest: 20 atoms (Pnma at rest), 7×5×3 k-points, 500 eV, 3 s on one NVIDIA GB200 GPU
Our DFT code, r²SCAN+rVV10, the forces of a displaced cell: 20 atoms (Pnma at rest), 7×5×3 k-points, 500 eV, 4 s (median of 17 runs) on one NVIDIA GB200 GPU
Our DFT code, r²SCAN+rVV10, the forces of a frozen mode: 20 atoms (Pnma at rest), 7×5×3 k-points, 500 eV, 3 s (median of 4 runs) on one NVIDIA GB200 GPU
Our DFT code, r²SCAN+rVV10, the forces of a frozen mode: 20 atoms (Pnma at rest), 10×7×5 k-points, 500 eV, 4 s (median of 4 runs) on one NVIDIA GB200 GPU
Our DFT code, r²SCAN+rVV10, the forces of a frozen mode: 20 atoms (Pnma at rest), 7×5×3 k-points, 650 eV, 3 s (median of 4 runs) on one NVIDIA GB200 GPU
```

## Limits

Only Γ was calculated, so these modes say nothing of distortions that enlarge the cell. They are harmonic, at 0 K.
